# The electronic properties of each polymorph of MnSnN6O18

The nominal charges in MnSnN6O18 are Mn +4, Sn +2, N +5 and O -2. A search with a learned interatomic potential found its low states, of which a few were chosen to stand for the rest. The states were relaxed in DFT (VASP 6.6.1, r²SCAN+rVV10, PAW, a cutoff of 600 eV, no spin-orbit coupling and no U), keeping their symmetry. They were picked by the potential's energies, as the lowest states of the close polymorphs and of some unlike ones, with samples of the orderings, so some low states are left out. The relaxations used a coarser k-mesh than the final energies and bands. Spins started parallel, so other magnetic orders weren't tried here. A structure is given by its space group, its conventional cell in Å and degrees, and one atom of each site, with its Wyckoff position and fractional coordinates. Wave vectors and meshes refer to the primitive cell that was calculated, which isn't always the one printed. An atom's neighbours are those within 1.2 times the distance of its nearest, with each distance scaled by the two atoms' covalent radii, and any within the sum of those radii.

The states, with their space group (at a looser tolerance than in the listed structures), their energy in meV per atom above the lowest in DFT and in the learned potential, their volume in Å³/atom, and their r²SCAN+rVV10 gap in eV:
S1 (an ordered state), P3: 0.0, 0.0, 11.33, 1.96, spin-polarised
F1-1 (one ordering of polymorph F1), P3: +1.9, +2.4, 11.29, 1.88, spin-polarised
S7 (an ordered state), P1: +4.2, +4.1, 12.35, 2.44, spin-polarised
S5 (an ordered state), P-1: +4.5, +2.7, 12.37, 2.33, spin-polarised
S6 (an ordered state), P1: +4.6, +3.8, 12.50, 2.42, spin-polarised
S2 (an ordered state), P-1: +6.0, +2.1, 12.91, 2.11, spin-polarised
F2-2 (an ordering of polymorph F2), P1: +6.9, +5.6, 12.96, 2.42, spin-polarised
F3-1 (one ordering of polymorph S7), P1: +7.4, +5.2, 12.67, 2.28, spin-polarised
F2-1 (one ordering of polymorph F2), P1: +8.7, +4.9, 12.90, 2.13, not fully relaxed, spin-polarised
S10 (an ordered state), P-1: +9.0, +5.0, 12.42, 2.13, spin-polarised
S44 (an ordered state), P1: +10.4, +8.9, 12.80, 2.09, spin-polarised
S146 (an ordered state), P1: +12.7, +13.7, 12.27, 2.67, spin-polarised
S176 (an ordered state), R-3: +20.8, +14.7, 15.90, 2.41, spin-polarised
F1-SQS (a special quasirandom structure of polymorph F1), P-1: +28.0, +30.4, 11.23, 0.12, spin-polarised

The polymorphs in DFT, with the static energy of the lowest state calculated for each, in meV per atom above the lowest of all and then against the competing mixture:
S1: 0.0, -5.2
F1: +1.9, -3.3
S7: +4.2, -1.0
S5: +4.5, -0.8
S6: +4.6, -0.6
S2: +6.0, +0.8
F2: +6.9, +1.7
S10: +9.0, +3.8
S44: +10.4, +5.2
S146: +12.7, +7.5
S176: +20.8, +15.6
In static DFT MnSnN6O18 lies 5.2 meV/atom below SnO2, N2O5 and MnN2O6, which are DFT's lowest mixture of the solids that the potential put in a mixture at any temperature. With the potential's free energies shifted by DFT, the lowest polymorph with DFT and its free energy above the products in meV per atom are S1 at +20.2 at 100 K, S1 at +109.9 at 300 K, S1 at +206.1 at 450 K, S2 at +300.2 at 600 K and S2 at +483.6 at 900 K. On that basis, at 100 K MnSnN6O18 is unstable, and would split into MnO2, N2O5, SnO2 and N2 gas; at 300, 450, 600 and 900 K it is unstable, and would split into MnO2, SnO2, N2 gas and O2 gas.

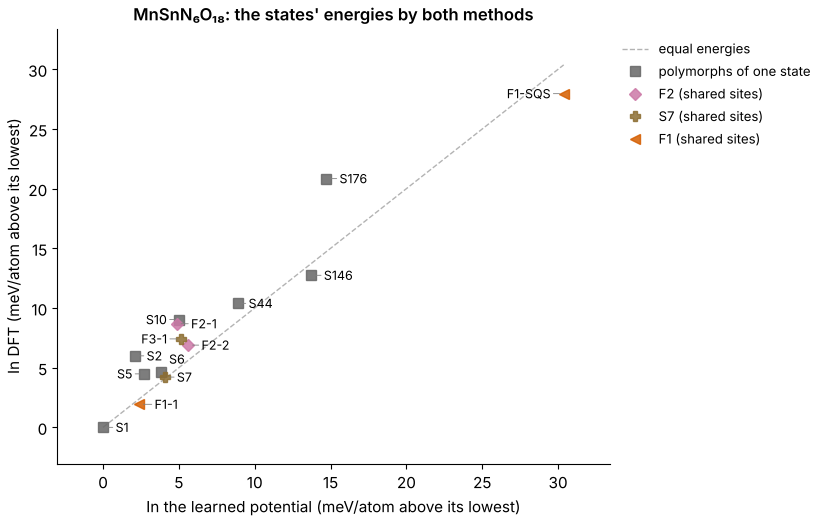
The static energies of the 14 states calculated in r²SCAN+rVV10 against the learned potential's, by polymorph. Both put S1 lowest. After a common shift the two differ by 2.2 meV/atom, as a root mean square.

## Each polymorph's properties

Each polymorph has its own properties, averaged over its own orderings and no others. An ordering's share is the potential's, for all the orderings that it stands for, times the Boltzmann factor of what DFT changes in the energy of its cell. Where one ordering's DFT energy is rough, its polymorph keeps the potential's shares, and DFT moves no weight. An error of 1 meV per atom in a large cell is several kT, so DFT's shares can fall on one ordering by chance, and the average under the potential's own shares follows in brackets. The spread is that over the orderings. The polymorphs' properties are for static structures, with no thermal expansion and no shift of the gap by vibrations.

Polymorph S1, which is taken as one ordered structure:
volume: 11.33 Å³/atom
r²SCAN+rVV10 gap: 1.959 eV
r²SCAN+rVV10 direct gap: 2.063 eV
net moment: 0.192 μB/atom
mean inverse hole mass: 0.10 per electron mass
mean inverse electron mass: 0.58 per electron mass

Polymorph F1, from its one ordering with a weight in DFT, F1-1:
volume: 11.29 Å³/atom
r²SCAN+rVV10 gap: 1.877 eV
r²SCAN+rVV10 direct gap: 1.980 eV
net moment: 0.192 μB/atom
mean inverse hole mass: 0.04 per electron mass
mean inverse electron mass: 0.64 per electron mass

Polymorph S7 at 100 K, from its state S7 alone, its lowest in free energy:
volume: 12.35 Å³/atom
r²SCAN+rVV10 gap: 2.443 eV
r²SCAN+rVV10 direct gap: 2.500 eV
net moment: 0.192 μB/atom
mean inverse hole mass: 0.14 per electron mass
mean inverse electron mass: 0.12 per electron mass

Polymorph S7 at 200 K, from its state S7 alone, its lowest in free energy:
volume: 12.35 Å³/atom
r²SCAN+rVV10 gap: 2.443 eV
r²SCAN+rVV10 direct gap: 2.500 eV
net moment: 0.192 μB/atom
mean inverse hole mass: 0.14 per electron mass
mean inverse electron mass: 0.12 per electron mass

Polymorph S7 at 300 K, from its state S7 alone, its lowest in free energy:
volume: 12.35 Å³/atom
r²SCAN+rVV10 gap: 2.443 eV
r²SCAN+rVV10 direct gap: 2.500 eV
net moment: 0.192 μB/atom
mean inverse hole mass: 0.14 per electron mass
mean inverse electron mass: 0.12 per electron mass

Polymorph S7 at 450 K, from its state S7 alone, its lowest in free energy:
volume: 12.35 Å³/atom
r²SCAN+rVV10 gap: 2.443 eV
r²SCAN+rVV10 direct gap: 2.500 eV
net moment: 0.192 μB/atom
mean inverse hole mass: 0.14 per electron mass
mean inverse electron mass: 0.12 per electron mass

Polymorph S7 at 600 K, from its state S7 alone, its lowest in free energy:
volume: 12.35 Å³/atom
r²SCAN+rVV10 gap: 2.443 eV
r²SCAN+rVV10 direct gap: 2.500 eV
net moment: 0.192 μB/atom
mean inverse hole mass: 0.14 per electron mass
mean inverse electron mass: 0.12 per electron mass

Polymorph S7 at 750 K, from its state S7 alone, its lowest in free energy:
volume: 12.35 Å³/atom
r²SCAN+rVV10 gap: 2.443 eV
r²SCAN+rVV10 direct gap: 2.500 eV
net moment: 0.192 μB/atom
mean inverse hole mass: 0.14 per electron mass
mean inverse electron mass: 0.12 per electron mass

Polymorph S7 at 900 K, from its state S7 alone, its lowest in free energy:
volume: 12.35 Å³/atom
r²SCAN+rVV10 gap: 2.443 eV
r²SCAN+rVV10 direct gap: 2.500 eV
net moment: 0.192 μB/atom
mean inverse hole mass: 0.14 per electron mass
mean inverse electron mass: 0.12 per electron mass

Polymorph S7 at 1050 K, from its state S7 alone, its lowest in free energy:
volume: 12.35 Å³/atom
r²SCAN+rVV10 gap: 2.443 eV
r²SCAN+rVV10 direct gap: 2.500 eV
net moment: 0.192 μB/atom
mean inverse hole mass: 0.14 per electron mass
mean inverse electron mass: 0.12 per electron mass

Polymorph S7 at 1200 K, from its state F3-1 alone, its lowest in free energy:
volume: 12.67 Å³/atom
r²SCAN+rVV10 gap: 2.279 eV
r²SCAN+rVV10 direct gap: 2.396 eV
net moment: 0.192 μB/atom
mean inverse hole mass: 0.07 per electron mass
mean inverse electron mass: 0.20 per electron mass

Polymorph S7 at 1500 K, from its state F3-1 alone, its lowest in free energy:
volume: 12.67 Å³/atom
r²SCAN+rVV10 gap: 2.279 eV
r²SCAN+rVV10 direct gap: 2.396 eV
net moment: 0.192 μB/atom
mean inverse hole mass: 0.07 per electron mass
mean inverse electron mass: 0.20 per electron mass

Polymorph S7 at 1800 K, from its state F3-1 alone, its lowest in free energy:
volume: 12.67 Å³/atom
r²SCAN+rVV10 gap: 2.279 eV
r²SCAN+rVV10 direct gap: 2.396 eV
net moment: 0.192 μB/atom
mean inverse hole mass: 0.07 per electron mass
mean inverse electron mass: 0.20 per electron mass

Polymorph S5, which is taken as one ordered structure:
volume: 12.37 Å³/atom
r²SCAN+rVV10 gap: 2.327 eV
r²SCAN+rVV10 direct gap: 2.418 eV
net moment: 0.192 μB/atom
mean inverse hole mass: 0.10 per electron mass
mean inverse electron mass: 0.25 per electron mass

Polymorph S6, which is taken as one ordered structure:
volume: 12.50 Å³/atom
r²SCAN+rVV10 gap: 2.424 eV
r²SCAN+rVV10 direct gap: 2.494 eV
net moment: 0.192 μB/atom
mean inverse hole mass: 0.14 per electron mass
mean inverse electron mass: 0.13 per electron mass

Polymorph S2, which is taken as one ordered structure:
volume: 12.91 Å³/atom
r²SCAN+rVV10 gap: 2.107 eV
r²SCAN+rVV10 direct gap: 2.310 eV
net moment: 0.192 μB/atom
mean inverse hole mass: 0.27 per electron mass
mean inverse electron mass: 0.25 per electron mass

Polymorph F2 at 100 K: F2-1 99%. That is 1.0 effective orderings, and the weights are the potential's.
volume: 12.90 Å³/atom, spread 0.01 (12.90)
r²SCAN+rVV10 gap: 2.131 eV, spread 0.029 (2.131)
r²SCAN+rVV10 direct gap: 2.214 eV, spread 0.029 (2.214)
net moment: 0.192 μB/atom
mean inverse hole mass: 0.12 per electron mass, spread 0.00 (0.12)
mean inverse electron mass: 0.19 per electron mass, spread 0.00 (0.19)

Polymorph F2 at 200 K: F2-1 91%, F2-2 9.1%. That is 1.2 effective orderings, and the weights are the potential's.
volume: 12.90 Å³/atom, spread 0.02 (12.90)
r²SCAN+rVV10 gap: 2.155 eV, spread 0.085 (2.155)
r²SCAN+rVV10 direct gap: 2.237 eV, spread 0.084 (2.237)
net moment: 0.192 μB/atom
mean inverse hole mass: 0.11 per electron mass, spread 0.01 (0.11)
mean inverse electron mass: 0.19 per electron mass, spread 0.01 (0.19)

Polymorph F2 at 300 K: F2-1 82%, F2-2 18%. That is 1.4 effective orderings, and the weights are the potential's.
volume: 12.91 Å³/atom, spread 0.02 (12.91)
r²SCAN+rVV10 gap: 2.180 eV, spread 0.113 (2.180)
r²SCAN+rVV10 direct gap: 2.263 eV, spread 0.112 (2.263)
net moment: 0.192 μB/atom
mean inverse hole mass: 0.11 per electron mass, spread 0.02 (0.11)
mean inverse electron mass: 0.19 per electron mass, spread 0.01 (0.19)

Polymorph F2 at 450 K: F2-1 74%, F2-2 26%. That is 1.6 effective orderings, and the weights are the potential's.
volume: 12.91 Å³/atom, spread 0.03 (12.91)
r²SCAN+rVV10 gap: 2.206 eV, spread 0.130 (2.206)
r²SCAN+rVV10 direct gap: 2.288 eV, spread 0.129 (2.288)
net moment: 0.192 μB/atom
mean inverse hole mass: 0.11 per electron mass, spread 0.02 (0.11)
mean inverse electron mass: 0.18 per electron mass, spread 0.02 (0.18)

Polymorph F2 at 600 K: F2-1 68%, F2-2 32%. That is 1.8 effective orderings, and the weights are the potential's.
volume: 12.92 Å³/atom, spread 0.03 (12.92)
r²SCAN+rVV10 gap: 2.221 eV, spread 0.138 (2.221)
r²SCAN+rVV10 direct gap: 2.303 eV, spread 0.136 (2.303)
net moment: 0.192 μB/atom
mean inverse hole mass: 0.10 per electron mass, spread 0.02 (0.10)
mean inverse electron mass: 0.18 per electron mass, spread 0.02 (0.18)

Polymorph F2 at 750 K: F2-1 65%, F2-2 35%. That is 1.8 effective orderings, and the weights are the potential's.
volume: 12.92 Å³/atom, spread 0.03 (12.92)
r²SCAN+rVV10 gap: 2.232 eV, spread 0.141 (2.232)
r²SCAN+rVV10 direct gap: 2.313 eV, spread 0.139 (2.313)
net moment: 0.192 μB/atom
mean inverse hole mass: 0.10 per electron mass, spread 0.02 (0.10)
mean inverse electron mass: 0.18 per electron mass, spread 0.02 (0.18)

Polymorph F2 at 900 K: F2-1 62%, F2-2 38%. That is 1.9 effective orderings, and the weights are the potential's.
volume: 12.92 Å³/atom, spread 0.03 (12.92)
r²SCAN+rVV10 gap: 2.239 eV, spread 0.143 (2.239)
r²SCAN+rVV10 direct gap: 2.320 eV, spread 0.141 (2.320)
net moment: 0.192 μB/atom
mean inverse hole mass: 0.10 per electron mass, spread 0.02 (0.10)
mean inverse electron mass: 0.18 per electron mass, spread 0.02 (0.18)

Polymorph F2 at 1050 K: F2-1 61%, F2-2 39%. That is 1.9 effective orderings, and the weights are the potential's.
volume: 12.92 Å³/atom, spread 0.03 (12.92)
r²SCAN+rVV10 gap: 2.244 eV, spread 0.144 (2.244)
r²SCAN+rVV10 direct gap: 2.326 eV, spread 0.143 (2.326)
net moment: 0.192 μB/atom
mean inverse hole mass: 0.10 per electron mass, spread 0.02 (0.10)
mean inverse electron mass: 0.18 per electron mass, spread 0.02 (0.18)

Polymorph F2 at 1200 K: F2-1 59%, F2-2 41%. That is 1.9 effective orderings, and the weights are the potential's.
volume: 12.92 Å³/atom, spread 0.03 (12.92)
r²SCAN+rVV10 gap: 2.248 eV, spread 0.145 (2.248)
r²SCAN+rVV10 direct gap: 2.330 eV, spread 0.143 (2.330)
net moment: 0.192 μB/atom
mean inverse hole mass: 0.10 per electron mass, spread 0.02 (0.10)
mean inverse electron mass: 0.18 per electron mass, spread 0.02 (0.18)

Polymorph F2 at 1500 K: F2-1 57%, F2-2 43%. That is 2.0 effective orderings, and the weights are the potential's.
volume: 12.93 Å³/atom, spread 0.03 (12.93)
r²SCAN+rVV10 gap: 2.255 eV, spread 0.146 (2.255)
r²SCAN+rVV10 direct gap: 2.337 eV, spread 0.145 (2.337)
net moment: 0.192 μB/atom
mean inverse hole mass: 0.10 per electron mass, spread 0.02 (0.10)
mean inverse electron mass: 0.18 per electron mass, spread 0.02 (0.18)

Polymorph F2 at 1800 K: F2-1 55%, F2-2 45%. That is 2.0 effective orderings, and the weights are the potential's.
volume: 12.93 Å³/atom, spread 0.03 (12.93)
r²SCAN+rVV10 gap: 2.261 eV, spread 0.147 (2.261)
r²SCAN+rVV10 direct gap: 2.343 eV, spread 0.145 (2.343)
net moment: 0.192 μB/atom
mean inverse hole mass: 0.10 per electron mass, spread 0.02 (0.10)
mean inverse electron mass: 0.17 per electron mass, spread 0.02 (0.17)

Polymorph S10, which is taken as one ordered structure:
volume: 12.42 Å³/atom
r²SCAN+rVV10 gap: 2.132 eV
r²SCAN+rVV10 direct gap: 2.298 eV
net moment: 0.192 μB/atom
mean inverse hole mass: 0.14 per electron mass
mean inverse electron mass: 0.36 per electron mass

Polymorph S44, which is taken as one ordered structure:
volume: 12.80 Å³/atom
r²SCAN+rVV10 gap: 2.089 eV
r²SCAN+rVV10 direct gap: 2.275 eV
net moment: 0.192 μB/atom
mean inverse hole mass: 0.15 per electron mass
mean inverse electron mass: 0.34 per electron mass

Polymorph S146, which is taken as one ordered structure:
volume: 12.27 Å³/atom
r²SCAN+rVV10 gap: 2.673 eV
r²SCAN+rVV10 direct gap: 2.691 eV
net moment: 0.192 μB/atom
mean inverse hole mass: 0.04 per electron mass
mean inverse electron mass: 0.29 per electron mass

Polymorph S176, which is taken as one ordered structure:
volume: 15.90 Å³/atom
r²SCAN+rVV10 gap: 2.409 eV
r²SCAN+rVV10 direct gap: 2.428 eV
net moment: 0.192 μB/atom
mean inverse hole mass: 0.27 per electron mass
mean inverse electron mass: 0.31 per electron mass

The average r²SCAN+rVV10 gap of polymorph F2 at 300 K, as each ordering's share times its value:
F2-1: 0.8227 × 2.128 = 1.7505
F2-2: 0.1773 × 2.423 = 0.4296
The sum is 2.1802 over shares of 1.0000, which gives 2.180 eV.

The average r²SCAN+rVV10 gap of polymorph F2 at 900 K, as each ordering's share times its value:
F2-1: 0.6247 × 2.128 = 1.3292
F2-2: 0.3753 × 2.423 = 0.9094
The sum is 2.2387 over shares of 1.0000, which gives 2.239 eV.

The mean density of states of polymorph F2 at 300 K, per eV and atom, every 0.2 eV from -8 eV, with each ordering's valence top or Fermi level at 0:
0.00 0.00 0.00 0.00 0.00 0.00 0.00 0.00 0.02 0.20 0.12 0.02 0.02 0.00 0.06 0.30 0.34 0.14 0.24 0.47 0.64 0.87 0.88 0.91 0.99 1.08 1.18 0.67 0.14 0.26 0.60 0.88 0.74 0.23 0.08 0.03 0.00 0.04 0.08 0.16 0.10 0.01 0.00 0.00 0.00 0.00 0.00 0.00 0.00 0.00 0.01 0.16 0.24 0.43 0.68 0.65 0.19 0.14 0.18 0.08 0.17 0.17 0.15 0.03 0.07 0.14 0.14 0.02 0.00 0.01 0.09 0.19 0.19 0.14 0.12 0.15 0.22 0.31 0.27 0.29 0.32 0.31 0.33 0.37 0.33 0.30 0.22 0.20 0.23 0.25 0.31 0.32 0.30 0.29 0.29 0.28

The mean density of states of polymorph F2 at 900 K, per eV and atom, every 0.2 eV from -8 eV, with each ordering's valence top or Fermi level at 0:
0.00 0.00 0.00 0.00 0.00 0.00 0.00 0.00 0.01 0.16 0.12 0.04 0.05 0.00 0.05 0.25 0.36 0.23 0.22 0.44 0.66 0.86 0.85 0.90 1.00 1.08 1.17 0.71 0.13 0.27 0.59 0.83 0.77 0.25 0.09 0.02 0.00 0.03 0.08 0.15 0.11 0.01 0.00 0.00 0.00 0.00 0.00 0.00 0.00 0.00 0.01 0.12 0.22 0.46 0.69 0.67 0.25 0.13 0.14 0.09 0.14 0.19 0.15 0.02 0.05 0.13 0.16 0.03 0.00 0.01 0.09 0.18 0.20 0.17 0.14 0.14 0.20 0.28 0.27 0.29 0.30 0.30 0.32 0.34 0.30 0.28 0.24 0.23 0.25 0.27 0.32 0.33 0.31 0.30 0.30 0.29

The mean density of states of polymorph S7 at 300 K, per eV and atom, every 0.2 eV from -8 eV, with each ordering's valence top or Fermi level at 0:
0.02 0.00 0.00 0.00 0.00 0.00 0.00 0.00 0.01 0.13 0.06 0.08 0.10 0.00 0.00 0.10 0.45 0.43 0.24 0.33 0.60 0.76 0.83 0.89 0.99 1.06 1.02 0.92 0.26 0.25 0.54 0.72 0.80 0.41 0.11 0.02 0.00 0.01 0.14 0.10 0.13 0.01 0.00 0.00 0.00 0.00 0.00 0.00 0.00 0.00 0.00 0.00 0.14 0.54 0.69 0.70 0.47 0.15 0.00 0.08 0.16 0.20 0.13 0.00 0.01 0.17 0.17 0.03 0.00 0.01 0.07 0.15 0.21 0.28 0.20 0.15 0.14 0.19 0.24 0.25 0.26 0.24 0.26 0.27 0.22 0.22 0.24 0.27 0.27 0.31 0.34 0.33 0.33 0.36 0.37 0.34

The mean density of states of polymorph S7 at 900 K, per eV and atom, every 0.2 eV from -8 eV, with each ordering's valence top or Fermi level at 0:
0.02 0.00 0.00 0.00 0.00 0.00 0.00 0.00 0.01 0.13 0.06 0.08 0.10 0.00 0.00 0.10 0.45 0.43 0.24 0.33 0.60 0.76 0.83 0.89 0.99 1.06 1.02 0.92 0.26 0.25 0.54 0.72 0.80 0.41 0.11 0.02 0.00 0.01 0.14 0.10 0.13 0.01 0.00 0.00 0.00 0.00 0.00 0.00 0.00 0.00 0.00 0.00 0.14 0.54 0.69 0.70 0.47 0.15 0.00 0.08 0.16 0.20 0.13 0.00 0.01 0.17 0.17 0.03 0.00 0.01 0.07 0.15 0.21 0.28 0.20 0.15 0.14 0.19 0.24 0.25 0.26 0.24 0.26 0.27 0.22 0.22 0.24 0.27 0.27 0.31 0.34 0.33 0.33 0.36 0.37 0.34

The mean density of states of polymorph F1 at 300 K, per eV and atom, every 0.2 eV from -8 eV, with each ordering's valence top or Fermi level at 0:
0.21 0.00 0.00 0.00 0.00 0.00 0.00 0.00 0.00 0.00 0.00 0.02 0.22 0.15 0.00 0.00 0.11 0.62 0.42 0.25 0.53 0.58 0.82 1.11 0.93 0.91 1.04 1.03 0.49 0.17 0.40 0.47 0.71 0.91 0.23 0.01 0.00 0.00 0.00 0.06 0.30 0.03 0.00 0.00 0.00 0.00 0.00 0.00 0.00 0.01 0.08 0.22 0.08 0.24 0.58 0.64 0.40 0.06 0.07 0.22 0.37 0.16 0.13 0.01 0.00 0.00 0.12 0.25 0.01 0.00 0.00 0.05 0.13 0.31 0.39 0.23 0.20 0.17 0.32 0.29 0.12 0.12 0.14 0.13 0.11 0.18 0.21 0.27 0.26 0.20 0.24 0.24 0.32 0.34 0.33 0.32 0.39 0.42 0.38 0.33 0.33 0.29

The mean density of states of polymorph F1 at 900 K, per eV and atom, every 0.2 eV from -8 eV, with each ordering's valence top or Fermi level at 0:
0.21 0.00 0.00 0.00 0.00 0.00 0.00 0.00 0.00 0.00 0.00 0.02 0.22 0.15 0.00 0.00 0.11 0.62 0.42 0.25 0.53 0.58 0.82 1.11 0.93 0.91 1.04 1.03 0.49 0.17 0.40 0.47 0.71 0.91 0.23 0.01 0.00 0.00 0.00 0.06 0.30 0.03 0.00 0.00 0.00 0.00 0.00 0.00 0.00 0.01 0.08 0.22 0.08 0.24 0.58 0.64 0.40 0.06 0.07 0.22 0.37 0.16 0.13 0.01 0.00 0.00 0.12 0.25 0.01 0.00 0.00 0.05 0.13 0.31 0.39 0.23 0.20 0.17 0.32 0.29 0.12 0.12 0.14 0.13 0.11 0.18 0.21 0.27 0.26 0.20 0.24 0.24 0.32 0.34 0.33 0.32 0.39 0.42 0.38 0.33 0.33 0.29

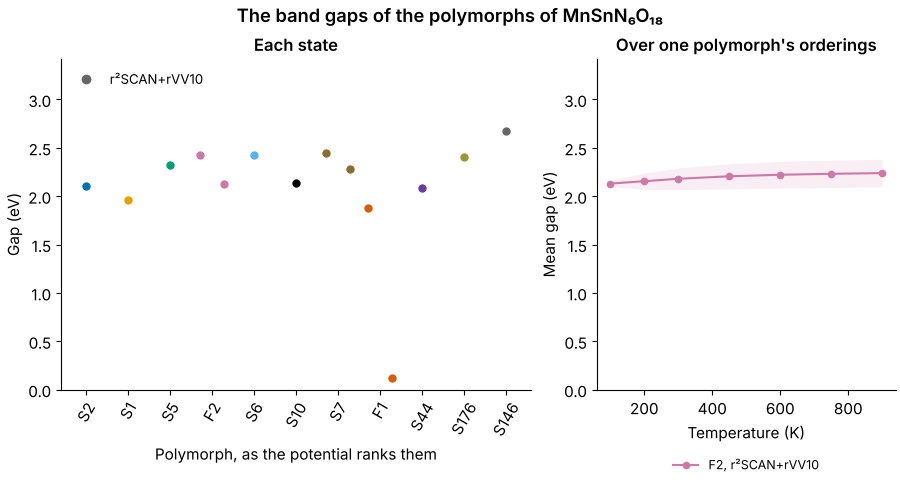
Left, the gaps of each polymorph's states that have DFT; in r²SCAN+rVV10 S2 has 2.11 eV. Right, each polymorph with shared sites averaged over its own static orderings alone, with their spread shaded. In r²SCAN+rVV10 F2 has 2.18 eV at 300 K and 2.24 at 900 K.

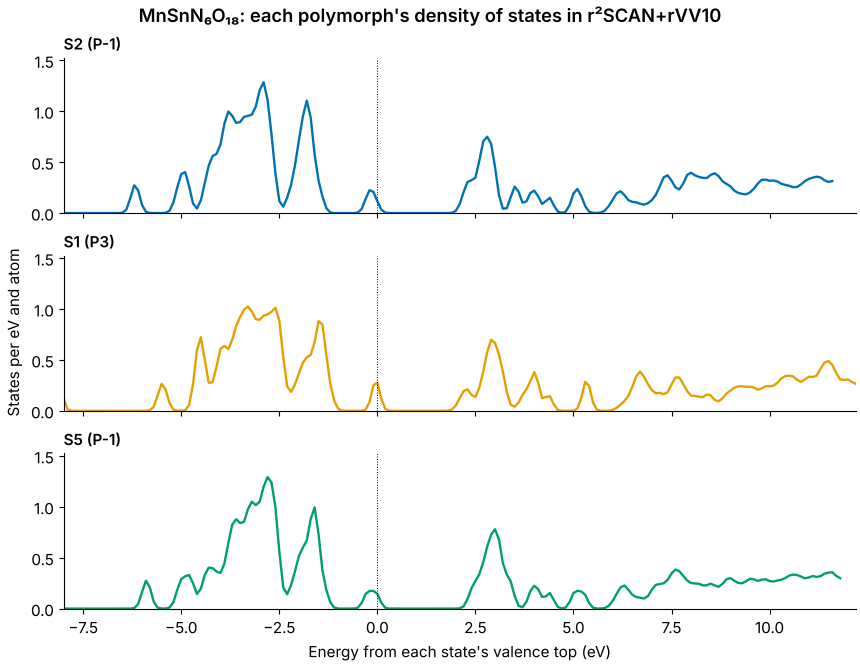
The density of states of S2, S1 and S5, the lowest 3 polymorphs in the potential at 300 K that have DFT. Each state's valence top is put at 0, and each is smeared by 0.1 eV.

A check of the unfinished relaxations behind the free energies shifted by VASP (r2SCAN+rVV10), at 300 K, printed by the script:
 polymorph     used  without them (meV/atom above the products)
        S1   +109.9        +109.9
        S2   +112.6        +112.6
        S6   +112.7        +112.7
        F2   +115.0        +112.9
Left out of polymorph F2, with each one's largest force in eV/Å: F2-1 (0.28).
An ensemble's shift is a weighted mean over its orderings, and the other outputs include those whose relaxation stopped early. The second column gives their weight to the finished ones. Finishing a relaxation can only lower its energy, so a fall suggests that the used value is too high, and a rise shows only the scatter between orderings and k-meshes. The verdict on splitting is the same.
